# Thermal expansion and heat capacity: ZrBClO3, polymorph S1

The nominal charges in ZrBClO3 are Zr +4, B +3, Cl -1 and O -2.

The phonons here are calculated in the learned interatomic potential that was used for the structure search.

A harmonic crystal doesn't expand. A real one does because its frequencies change with strain, so that straining it can lower the phonons' free energy at the cost of some elastic energy. Two routes are taken. The first expands to first order about the static structure, which gives every direction. The second finds the least of the free energy over several volumes, which also gives the bulk modulus against temperature, but it keeps the static shape of the cell at each volume. Neither includes the change of frequency that the phonons' own amplitudes bring.

## Polymorph S1

The structure (Pnma, 24 atoms) was taken from DFT and relaxed again in the learned potential, since phonons need a structure at rest in the forces that are used. Its volume went from 14.893 to 14.948 Å³ per atom, a change of 0.4%, and the furthest that an atom moved within the cell was 0.066 Å. The conventional cell is then a = 7.332, b = 6.361 and c = 7.691 Å, with α = 90.0°, β = 90.0° and γ = 90.0°.

The force constants come from moving each of the 24 atoms of the primitive cell by ±0.02 Å along three axes, in a supercell of 2736 atoms. On a mesh of 10×8×8 wave vectors, which avoids Γ, the frequencies reach 46.20 THz and average 14.20 THz. The lowest is 0.09 THz, so none on this mesh is imaginary.

The softest interpolated modes were calculated again in supercells that hold their wave vectors, which are given in the conventional cell's reciprocal axes.

| q | Atoms in the supercell | Lowest mode as interpolated (THz) | Calculated directly (THz) |
| --- | --- | --- | --- |
| (−2/29, 1/29, 2/29) | 696 | 0.15i | 0.27 |

The mesh's modes are spread as follows, per atom of the crystal. Each mode is divided among the elements by their shares of its kinetic energy.

| Frequency (THz) | All | B | O | Cl | Zr |
| --- | --- | --- | --- | --- | --- |
| 0.00 to 1.54 | 0.0230 | 0.0012 | 0.0061 | 0.0046 | 0.0112 |
| 1.54 to 3.08 | 0.2044 | 0.0074 | 0.0437 | 0.0952 | 0.0582 |
| 3.08 to 4.62 | 0.3736 | 0.0118 | 0.0939 | 0.2028 | 0.0651 |
| 4.62 to 6.16 | 0.3064 | 0.0099 | 0.1660 | 0.0454 | 0.0851 |
| 6.16 to 7.70 | 0.3522 | 0.0119 | 0.1492 | 0.0925 | 0.0986 |
| 7.70 to 9.24 | 0.2936 | 0.0111 | 0.1543 | 0.0480 | 0.0802 |
| 9.24 to 10.78 | 0.1134 | 0.0053 | 0.0577 | 0.0039 | 0.0464 |
| 10.78 to 12.32 | 0.1639 | 0.0135 | 0.1280 | 0.0044 | 0.0179 |
| 12.32 to 13.86 | 0.0859 | 0.0061 | 0.0670 | 0.0015 | 0.0114 |
| 13.86 to 15.40 | 0.0819 | 0.0067 | 0.0615 | 0.0011 | 0.0126 |
| 15.40 to 16.94 | 0.0016 | 0.0001 | 0.0011 | 0.0000 | 0.0003 |
| 16.94 to 18.48 | 0.1305 | 0.0221 | 0.1060 | 0.0000 | 0.0023 |
| 18.48 to 20.02 | 0.0879 | 0.0445 | 0.0414 | 0.0000 | 0.0020 |
| 20.02 to 21.56 | 0.1150 | 0.0802 | 0.0339 | 0.0000 | 0.0008 |
| 21.56 to 23.10 | 0.1302 | 0.0264 | 0.0995 | 0.0002 | 0.0042 |
| 23.10 to 24.64 | 0.0365 | 0.0069 | 0.0284 | 0.0001 | 0.0011 |
| 30.80 to 32.34 | 0.0109 | 0.0002 | 0.0106 | 0.0000 | 0.0001 |
| 32.34 to 33.88 | 0.1557 | 0.0036 | 0.1504 | 0.0000 | 0.0017 |
| 33.88 to 35.42 | 0.0296 | 0.0210 | 0.0086 | 0.0000 | 0.0000 |
| 35.42 to 36.96 | 0.1210 | 0.0812 | 0.0393 | 0.0000 | 0.0004 |
| 36.96 to 38.50 | 0.0160 | 0.0105 | 0.0054 | 0.0000 | 0.0001 |
| 38.50 to 40.04 | 0.0001 | 0.0001 | 0.0000 | 0.0000 | 0.0000 |
| 40.04 to 41.58 | 0.0270 | 0.0198 | 0.0072 | 0.0000 | 0.0000 |
| 41.58 to 43.12 | 0.0620 | 0.0445 | 0.0173 | 0.0000 | 0.0001 |
| 43.12 to 44.66 | 0.0465 | 0.0323 | 0.0140 | 0.0000 | 0.0001 |
| 44.66 to 46.20 | 0.0313 | 0.0216 | 0.0095 | 0.0000 | 0.0000 |

### Heat capacity and entropy

With x = hν/kT, a mode adds k·x²eˣ/(eˣ − 1)² to the heat capacity, k[x/(eˣ − 1) − ln(1 − e⁻ˣ)] to the entropy, and hν/2 + kT ln(1 − e⁻ˣ) to the free energy. These are averaged over the mesh, and given per atom. The mean square frequency is 343.51 THz², which corresponds to a Debye temperature of (h/k)·√(5⟨ν²⟩/3) = 1148 K.

| T (K) | Free energy (meV) | Energy (meV) | Entropy (k) | Cv (k) | Cv (J/(g K)) |
| --- | --- | --- | --- | --- | --- |
| 0 | 88.08 | 88.08 | 0.0000 | 0.0000 | 0.0000 |
| 30 | 88.06 | 88.16 | 0.0415 | 0.1227 | 0.0330 |
| 40 | 88.00 | 88.32 | 0.0923 | 0.2394 | 0.0644 |
| 50 | 87.89 | 88.58 | 0.1595 | 0.3688 | 0.0992 |
| 75 | 87.33 | 89.72 | 0.3708 | 0.6906 | 0.1857 |
| 100 | 86.28 | 91.52 | 0.6088 | 0.9688 | 0.2606 |
| 125 | 84.70 | 93.86 | 0.8503 | 1.1961 | 0.3217 |
| 150 | 82.62 | 96.65 | 1.0853 | 1.3821 | 0.3717 |
| 200 | 76.98 | 103.25 | 1.5245 | 1.6693 | 0.4490 |
| 250 | 69.54 | 110.93 | 1.9211 | 1.8837 | 0.5067 |
| 300 | 60.48 | 119.42 | 2.2800 | 2.0524 | 0.5520 |
| 350 | 49.94 | 128.57 | 2.6070 | 2.1891 | 0.5888 |
| 400 | 38.05 | 138.25 | 2.9069 | 2.3017 | 0.6191 |
| 450 | 24.92 | 148.37 | 3.1836 | 2.3951 | 0.6442 |
| 500 | 10.65 | 158.87 | 3.4401 | 2.4731 | 0.6652 |
| 600 | −21.03 | 180.73 | 3.9022 | 2.5934 | 0.6975 |
| 700 | −56.45 | 203.47 | 4.3088 | 2.6794 | 0.7207 |
| 800 | −95.17 | 226.84 | 4.6709 | 2.7422 | 0.7375 |
| 900 | −136.85 | 250.68 | 4.9967 | 2.7890 | 0.7501 |
| 1000 | −181.20 | 274.88 | 5.2925 | 2.8245 | 0.7597 |

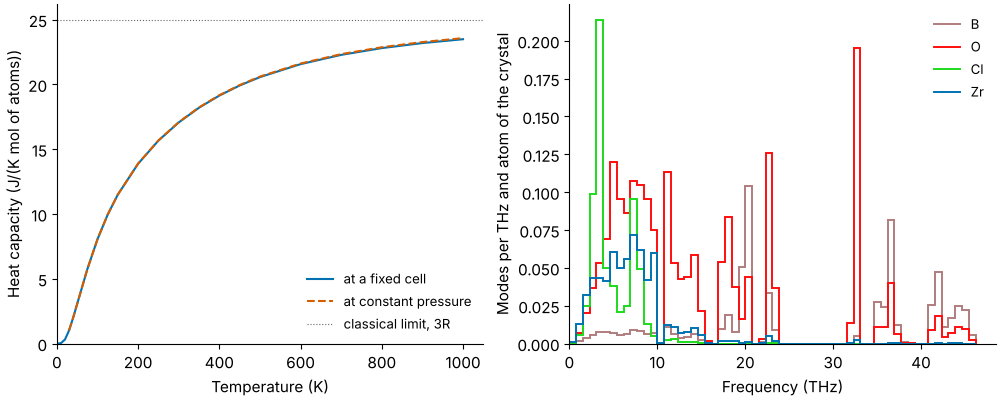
The lattice's heat capacity in S1 (left), and the density of the phonons from which it comes, divided among the elements by their shares of each mode's kinetic energy (right).

### Stiffness

The cell was strained by ±0.6% in each of the six Voigt directions, with shears as engineering strains, and its atoms were relaxed each time. x, y and z are the Cartesian axes in which the conventional cell's unit vectors are a = (1.000, 0.000, 0.000), b = (0.000, 1.000, 0.000), c = (0.000, 0.000, 1.000). Stresses are in GPa, and positive in tension.

| Strain | xx | yy | zz | yz | xz | xy | Energy (meV/atom) | Largest shift (Å) |
| --- | --- | --- | --- | --- | --- | --- | --- | --- |
| +xx | 0.210 | 0.171 | 0.189 | 0.000 | 0.000 | 0.000 | 0.064 | 0.025 |
| −xx | −0.222 | −0.166 | −0.191 | 0.000 | 0.000 | 0.000 | 0.067 | 0.024 |
| +yy | 0.165 | 1.780 | 0.233 | 0.000 | 0.000 | 0.000 | 0.509 | 0.010 |
| −yy | −0.172 | −1.896 | −0.242 | 0.000 | 0.000 | 0.000 | 0.530 | 0.010 |
| +zz | 0.193 | 0.247 | 0.426 | 0.000 | 0.000 | 0.000 | 0.123 | 0.030 |
| −zz | −0.186 | −0.229 | −0.397 | 0.000 | 0.000 | 0.000 | 0.118 | 0.031 |
| +yz | −0.002 | −0.001 | 0.000 | 0.259 | 0.000 | 0.000 | 0.078 | 0.005 |
| −yz | −0.002 | −0.001 | 0.000 | −0.259 | 0.000 | 0.000 | 0.078 | 0.005 |
| +xz | 0.002 | 0.004 | 0.001 | 0.000 | 0.508 | 0.000 | 0.147 | 0.014 |
| −xz | 0.002 | 0.004 | 0.001 | 0.000 | −0.508 | 0.000 | 0.147 | 0.014 |
| +xy | 0.000 | 0.004 | −0.001 | 0.000 | 0.000 | 0.175 | 0.054 | 0.010 |
| −xy | 0.000 | 0.004 | −0.001 | 0.000 | 0.000 | −0.175 | 0.054 | 0.010 |

Each column of the stiffness is the difference between two such stresses over 0.012. So C₁₁ = (0.210 − (−0.222))/0.012 = 36.0 GPa. Making the matrix symmetric and giving it the relaxed structure's symmetry changes no entry by more than 0.1 GPa.

| C (GPa) | xx | yy | zz | yz | xz | xy |
| --- | --- | --- | --- | --- | --- | --- |
| xx | 36.0 | 28.1 | 31.6 | 0.0 | 0.0 | 0.0 |
| yy | 28.1 | 306.3 | 39.6 | 0.0 | 0.0 | 0.0 |
| zz | 31.6 | 39.6 | 68.6 | 0.0 | 0.0 | 0.0 |
| yz | 0.0 | 0.0 | 0.0 | 43.2 | 0.0 | 0.0 |
| xz | 0.0 | 0.0 | 0.0 | 0.0 | 84.6 | 0.0 |
| xy | 0.0 | 0.0 | 0.0 | 0.0 | 0.0 | 29.1 |

Its least eigenvalue is 16.7 GPa, so it resists every strain. Its inverse is the compliance S, and one over the sum of S's upper left nine entries is the static bulk modulus under even pressure, 35.4 GPa.

### Grüneisen parameters

The force constants were calculated again in each of the twelve strained cells. A mode with eigenvector e and angular frequency ω then has γᵢ = −⟨e|∂D/∂εᵢ|e⟩/(2ω²) = −∂ln ω/∂εᵢ, where D is the dynamical matrix, and its volume parameter is the mean of γ along x, y and z. The optical modes at Γ are these. Each tensor is given the relaxed structure's symmetry, since a supercell can have less. Modes within 0.005 THz share their mean. No separate long-range electric term is added to the phonons, so the splitting of longitudinal from transverse optical modes is missing at Γ and rough near it.

| Mode | THz | Mostly | γ xx | γ yy | γ zz | γ volume |
| --- | --- | --- | --- | --- | --- | --- |
| 4 | 2.88 | Zr 60% | −0.53 | −1.34 | −0.96 | −0.94 |
| 5 | 3.07 | Cl 56% | −1.99 | −2.38 | −1.44 | −1.94 |
| 6 | 3.08 | Cl 68% | 0.89 | −1.48 | −0.36 | −0.32 |
| 7 | 3.13 | O 53% | −0.54 | −1.50 | −0.29 | −0.78 |
| 8 | 3.16 | Cl 84% | 0.05 | 1.57 | −0.04 | 0.53 |
| 9 | 3.31 | Cl 91% | 0.25 | 0.15 | 1.20 | 0.53 |
| 10 | 3.34 | Cl 94% | 0.03 | 1.91 | 1.18 | 1.04 |
| 11 | 3.58 | Cl 64% | 1.41 | 0.32 | 1.59 | 1.11 |
| 12 | 3.59 | Cl 89% | 1.41 | 0.32 | 1.59 | 1.11 |
| 13 | 3.61 | Cl 88% | 3.51 | 0.72 | 3.29 | 2.51 |
| 14 | 4.42 | O 87% | −1.33 | −3.20 | −3.22 | −2.58 |
| 15 | 4.80 | Zr 71% | 0.75 | −0.39 | 1.34 | 0.57 |
| 16 | 4.90 | O 54% | −0.45 | −1.42 | −0.47 | −0.78 |
| 17 | 5.07 | O 60% | −1.59 | −2.31 | −2.03 | −1.98 |
| 18 | 5.11 | O 73% | −0.88 | −2.46 | −1.23 | −1.52 |
| 19 | 5.18 | Zr 61% | 0.20 | 0.31 | 0.02 | 0.18 |
| 20 | 5.23 | O 58% | −0.06 | −0.33 | 0.84 | 0.15 |
| 21 | 5.44 | O 49% | 0.28 | −1.59 | −1.45 | −0.92 |
| 22 | 5.58 | O 97% | −0.63 | −3.70 | −0.76 | −1.70 |
| 23 | 6.47 | O 92% | 0.49 | −0.16 | −0.04 | 0.10 |
| 24 | 6.55 | O 60% | 0.34 | −1.67 | −0.25 | −0.52 |
| 25 | 6.56 | Zr 38% | 0.48 | −0.91 | −0.26 | −0.23 |
| 26 | 6.70 | Cl 67% | 0.72 | −1.12 | 0.30 | −0.03 |
| 27 | 6.94 | Cl 59% | 0.44 | −1.30 | −0.81 | −0.56 |
| 28 | 7.02 | Zr 70% | 0.02 | 0.73 | 0.01 | 0.25 |
| 29 | 7.66 | Cl 72% | 0.16 | −0.53 | 0.15 | −0.07 |
| 30 | 7.73 | O 90% | 0.04 | −1.62 | −0.16 | −0.58 |
| 31 | 7.86 | Zr 78% | 1.07 | −0.97 | 0.86 | 0.32 |
| 32 | 8.06 | Cl 67% | 0.20 | −0.38 | 0.36 | 0.06 |
| 33 | 8.08 | Zr 42% | 0.79 | −0.45 | 0.92 | 0.42 |
| 34 | 8.18 | O 52% | 0.60 | −0.14 | −0.25 | 0.07 |
| 35 | 8.36 | O 69% | −0.23 | −0.59 | −1.22 | −0.68 |
| 36 | 8.70 | O 85% | 1.08 | 0.64 | 0.65 | 0.79 |
| 37 | 8.81 | O 85% | 0.51 | 1.27 | 0.38 | 0.72 |
| 38 | 9.16 | O 64% | 0.49 | 1.16 | 0.29 | 0.64 |
| 39 | 9.38 | Zr 55% | −0.30 | −0.17 | 0.57 | 0.03 |
| 40 | 9.79 | Zr 52% | 0.36 | −0.93 | 0.20 | −0.12 |
| 41 | 11.11 | O 83% | 0.34 | 3.69 | 0.44 | 1.49 |
| 42 | 11.16 | O 78% | 0.22 | 2.15 | 0.35 | 0.91 |
| 43 | 11.25 | O 83% | 0.36 | 3.77 | 0.53 | 1.55 |
| 44 | 11.43 | O 73% | 0.50 | 3.45 | 0.61 | 1.52 |
| 45 | 12.40 | O 73% | 0.21 | 0.07 | 0.43 | 0.24 |
| 46 | 13.07 | O 86% | 0.12 | −0.16 | 0.37 | 0.11 |
| 47 | 14.29 | O 71% | 0.13 | −0.14 | 0.56 | 0.18 |
| 48 | 14.30 | O 85% | 0.10 | −0.46 | 0.34 | −0.01 |
| 49 | 16.95 | O 86% | −0.03 | 1.10 | 0.22 | 0.43 |
| 50 | 17.18 | O 85% | 0.15 | 1.20 | 0.32 | 0.56 |
| 51 | 18.52 | O 80% | 0.07 | 0.79 | 0.19 | 0.35 |
| 52 | 18.54 | O 80% | 0.08 | 0.78 | 0.25 | 0.37 |
| 53 | 19.87 | B 76% | −0.19 | −0.52 | −0.32 | −0.34 |
| 54 | 19.98 | B 77% | −0.19 | −0.50 | −0.25 | −0.32 |
| 55 | 20.08 | B 69% | −0.24 | −0.37 | −0.50 | −0.37 |
| 56 | 20.45 | B 68% | −0.18 | −0.29 | −0.42 | −0.30 |
| 57 | 22.44 | O 72% | 0.17 | 0.54 | 0.22 | 0.31 |
| 58 | 22.49 | O 79% | 0.19 | 0.57 | 0.22 | 0.33 |
| 59 | 22.57 | O 79% | 0.08 | 0.66 | 0.11 | 0.28 |
| 60 | 23.77 | O 78% | 0.21 | 0.77 | 0.27 | 0.41 |
| 61 | 32.32 | O 98% | 0.19 | 1.34 | 0.31 | 0.61 |
| 62 | 32.58 | O 96% | 0.19 | 1.43 | 0.36 | 0.66 |
| 63 | 32.59 | O 98% | 0.19 | 1.21 | 0.34 | 0.58 |
| 64 | 32.95 | O 99% | 0.19 | 1.23 | 0.35 | 0.59 |
| 65 | 34.86 | B 72% | 0.29 | 0.92 | 0.57 | 0.59 |
| 66 | 34.97 | B 72% | 0.29 | 0.91 | 0.58 | 0.59 |
| 67 | 36.33 | B 67% | 0.28 | 0.78 | 0.49 | 0.52 |
| 68 | 36.49 | B 67% | 0.28 | 0.74 | 0.50 | 0.51 |
| 69 | 40.90 | B 74% | 0.30 | 1.03 | 0.55 | 0.63 |
| 70 | 41.63 | B 74% | 0.26 | 0.89 | 0.55 | 0.57 |
| 71 | 42.40 | B 71% | 0.28 | 1.14 | 0.56 | 0.66 |
| 72 | 45.67 | B 69% | 0.25 | 0.96 | 0.49 | 0.57 |

Over the whole mesh, with the branches numbered by frequency at each wave vector:

| Branch | Range (THz) | Mean γ | Its standard deviation | Heat capacity at 300 K (k) | Mostly |
| --- | --- | --- | --- | --- | --- |
| 1 | 0.09 to 2.67 | −1.03 | 0.96 | 0.990 | Zr 44% |
| 2 | 0.55 to 2.75 | −0.59 | 0.61 | 0.991 | Zr 39% |
| 3 | 0.89 to 2.83 | −0.17 | 0.62 | 0.987 | Cl 41% |
| 4 | 2.01 to 2.98 | −0.06 | 0.57 | 0.984 | Cl 48% |
| 5 | 2.43 to 3.16 | 0.01 | 0.48 | 0.981 | Cl 60% |
| 6 | 2.69 to 3.28 | 0.07 | 0.50 | 0.980 | Cl 65% |
| 7 | 2.98 to 3.43 | 0.27 | 0.52 | 0.978 | Cl 70% |
| 8 | 3.01 to 3.52 | 0.44 | 0.35 | 0.977 | Cl 73% |
| 9 | 3.31 to 3.90 | 0.71 | 0.40 | 0.974 | Cl 75% |
| 10 | 3.38 to 3.92 | 0.42 | 0.60 | 0.973 | Cl 66% |
| 11 | 3.41 to 3.95 | 0.27 | 0.57 | 0.971 | Cl 55% |
| 12 | 3.47 to 4.16 | 0.03 | 0.62 | 0.969 | Cl 46% |
| 13 | 3.73 to 4.58 | 0.00 | 0.68 | 0.964 | O 37% |
| 14 | 3.94 to 4.70 | −0.36 | 0.66 | 0.961 | O 46% |
| 15 | 4.29 to 4.91 | −0.48 | 0.62 | 0.955 | O 48% |
| 16 | 4.32 to 5.07 | −0.63 | 0.63 | 0.952 | O 50% |
| 17 | 4.78 to 5.43 | −0.77 | 0.64 | 0.947 | O 57% |
| 18 | 4.83 to 5.54 | −0.72 | 0.48 | 0.944 | O 55% |
| 19 | 5.14 to 5.81 | −0.61 | 0.53 | 0.940 | O 52% |
| 20 | 5.29 to 5.92 | −0.52 | 0.57 | 0.938 | O 53% |
| 21 | 5.44 to 6.38 | −0.37 | 0.64 | 0.931 | O 58% |
| 22 | 5.56 to 6.41 | −0.40 | 0.57 | 0.926 | O 57% |
| 23 | 5.97 to 6.87 | −0.09 | 0.54 | 0.919 | O 53% |
| 24 | 6.26 to 6.92 | −0.15 | 0.40 | 0.912 | O 48% |
| 25 | 6.59 to 7.07 | −0.20 | 0.29 | 0.905 | O 47% |
| 26 | 6.71 to 7.22 | −0.21 | 0.28 | 0.903 | O 45% |
| 27 | 6.93 to 7.35 | −0.12 | 0.25 | 0.898 | O 37% |
| 28 | 7.01 to 7.44 | −0.04 | 0.29 | 0.896 | O 38% |
| 29 | 7.21 to 7.76 | 0.04 | 0.17 | 0.890 | Cl 39% |
| 30 | 7.33 to 7.81 | 0.02 | 0.17 | 0.887 | Cl 41% |
| 31 | 7.54 to 8.03 | 0.07 | 0.19 | 0.880 | O 41% |
| 32 | 7.56 to 8.08 | 0.17 | 0.25 | 0.876 | O 43% |
| 33 | 7.83 to 8.53 | 0.38 | 0.28 | 0.869 | O 49% |
| 34 | 7.87 to 8.58 | 0.35 | 0.33 | 0.866 | O 53% |
| 35 | 8.32 to 8.66 | 0.15 | 0.28 | 0.859 | O 59% |
| 36 | 8.41 to 8.92 | 0.14 | 0.27 | 0.855 | O 65% |
| 37 | 8.76 to 9.62 | 0.51 | 0.26 | 0.840 | O 56% |
| 38 | 9.00 to 9.75 | 0.54 | 0.22 | 0.835 | O 53% |
| 39 | 9.24 to 9.84 | 0.50 | 0.13 | 0.827 | O 57% |
| 40 | 9.38 to 10.06 | 0.37 | 0.19 | 0.820 | O 47% |
| 41 | 11.10 to 11.53 | 1.17 | 0.22 | 0.769 | O 84% |
| 42 | 11.16 to 11.62 | 1.16 | 0.22 | 0.767 | O 83% |
| 43 | 11.25 to 12.15 | 1.07 | 0.15 | 0.755 | O 73% |
| 44 | 11.34 to 12.43 | 0.93 | 0.24 | 0.749 | O 73% |
| 45 | 12.58 to 13.63 | 0.15 | 0.06 | 0.704 | O 80% |
| 46 | 12.62 to 14.03 | 0.22 | 0.16 | 0.695 | O 76% |
| 47 | 13.70 to 14.93 | 0.08 | 0.04 | 0.659 | O 78% |
| 48 | 13.74 to 15.67 | 0.14 | 0.06 | 0.646 | O 72% |
| 49 | 16.98 to 18.11 | 0.45 | 0.03 | 0.539 | O 82% |
| 50 | 17.09 to 18.13 | 0.48 | 0.05 | 0.537 | O 81% |
| 51 | 18.21 to 18.54 | 0.36 | 0.01 | 0.508 | O 80% |
| 52 | 18.25 to 18.55 | 0.36 | 0.01 | 0.507 | O 80% |
| 53 | 19.87 to 20.08 | −0.35 | 0.01 | 0.455 | B 75% |
| 54 | 19.89 to 20.12 | −0.35 | 0.01 | 0.453 | B 74% |
| 55 | 20.10 to 20.46 | −0.31 | 0.02 | 0.446 | B 69% |
| 56 | 20.13 to 20.61 | −0.31 | 0.02 | 0.444 | B 69% |
| 57 | 22.29 to 22.62 | 0.31 | 0.01 | 0.377 | O 75% |
| 58 | 22.32 to 22.76 | 0.32 | 0.02 | 0.375 | O 76% |
| 59 | 22.62 to 23.44 | 0.37 | 0.02 | 0.362 | O 78% |
| 60 | 22.77 to 23.76 | 0.40 | 0.01 | 0.352 | O 78% |
| 61 | 32.29 to 32.48 | 0.61 | 0.01 | 0.153 | O 97% |
| 62 | 32.34 to 32.55 | 0.62 | 0.02 | 0.152 | O 96% |
| 63 | 32.38 to 32.82 | 0.59 | 0.01 | 0.150 | O 97% |
| 64 | 32.41 to 32.94 | 0.59 | 0.00 | 0.148 | O 97% |
| 65 | 34.86 to 36.42 | 0.60 | 0.01 | 0.110 | B 69% |
| 66 | 34.92 to 36.62 | 0.59 | 0.01 | 0.107 | B 69% |
| 67 | 36.34 to 37.75 | 0.56 | 0.03 | 0.098 | B 67% |
| 68 | 36.41 to 38.52 | 0.56 | 0.03 | 0.096 | B 66% |
| 69 | 40.91 to 42.53 | 0.62 | 0.02 | 0.058 | B 73% |
| 70 | 41.38 to 42.69 | 0.61 | 0.03 | 0.055 | B 72% |
| 71 | 42.60 to 45.73 | 0.54 | 0.03 | 0.043 | B 70% |
| 72 | 43.19 to 46.20 | 0.55 | 0.02 | 0.041 | B 69% |

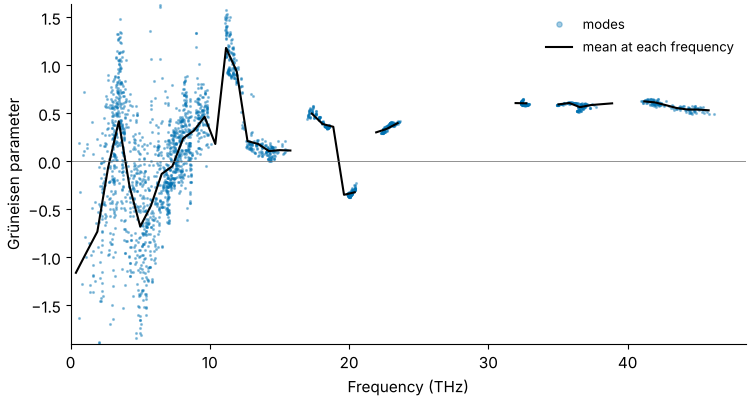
The volume Grüneisen parameters of 2,500 modes of S1 picked at random from the mesh, of which 11 lie outside the plot. A positive one softens as the crystal swells. Modes with a negative one hold 41.3% of the heat capacity at 300 K.

### Expansion to first order

Warming at a fixed cell builds up a thermal pressure, positive in compression, whose slope with temperature is Σ c·γᵢ/V over the modes, where c is a mode's heat capacity. Letting the cell yield turns that into α = S·Σ c·γ/V. At 300 K, Cv = 2.0524 k per atom and V = 14.948 Å³ per atom, so Cv/V = 1.8957 MPa/K.

| Direction | γ, weighted by heat capacity | Thermal pressure's slope (MPa/K) | α (10⁻⁶/K) |
| --- | --- | --- | --- |
| xx | 0.231 | 0.438 | 17.86 |
| yy | −0.134 | −0.254 | −1.84 |
| zz | 0.084 | 0.159 | −4.86 |
| yz | 0.000 | 0.000 | 0.00 |
| xz | 0.000 | 0.000 | 0.00 |
| xy | 0.000 | 0.000 | 0.00 |

The first three add up to a volume coefficient of 11.2×10⁻⁶/K, and the shears are engineering strains. The tensor's principal values are −4.9, −1.8, 17.9×10⁻⁶/K. Zero-point motion alone swells the static cell by 0.57% in volume. The heat capacity at constant pressure adds T·V·α·C·α, which is 0.0024 k per atom at 300 K.

| T (K) | γ = αBV/Cv | α along a (10⁻⁶/K) | along b | along c | α volume | Volume over the static one (%) | Cp (J/(K mol of atoms)) |
| --- | --- | --- | --- | --- | --- | --- | --- |
| 30 | 0.199 | 1.93 | −0.40 | −0.89 | 0.64 | 0.573 | 1.020 |
| 40 | 0.209 | 3.21 | −0.67 | −1.23 | 1.30 | 0.574 | 1.991 |
| 50 | 0.204 | 4.56 | −0.96 | −1.63 | 1.97 | 0.576 | 3.067 |
| 75 | 0.199 | 7.92 | −1.59 | −2.74 | 3.59 | 0.583 | 5.743 |
| 100 | 0.205 | 10.77 | −1.96 | −3.64 | 5.17 | 0.594 | 8.058 |
| 125 | 0.210 | 12.90 | −2.13 | −4.21 | 6.56 | 0.609 | 9.950 |
| 150 | 0.213 | 14.42 | −2.18 | −4.55 | 7.68 | 0.627 | 11.499 |
| 200 | 0.213 | 16.27 | −2.13 | −4.86 | 9.28 | 0.669 | 13.891 |
| 250 | 0.211 | 17.27 | −1.99 | −4.92 | 10.36 | 0.719 | 15.678 |
| 300 | 0.208 | 17.86 | −1.84 | −4.86 | 11.16 | 0.772 | 17.085 |
| 350 | 0.207 | 18.24 | −1.67 | −4.75 | 11.81 | 0.830 | 18.226 |
| 400 | 0.206 | 18.49 | −1.52 | −4.60 | 12.37 | 0.890 | 19.166 |
| 450 | 0.205 | 18.67 | −1.38 | −4.45 | 12.84 | 0.953 | 19.948 |
| 500 | 0.205 | 18.81 | −1.26 | −4.30 | 13.25 | 1.019 | 20.600 |
| 600 | 0.205 | 18.99 | −1.06 | −4.04 | 13.90 | 1.155 | 21.610 |
| 700 | 0.206 | 19.10 | −0.90 | −3.82 | 14.38 | 1.296 | 22.335 |
| 800 | 0.206 | 19.18 | −0.79 | −3.65 | 14.73 | 1.442 | 22.867 |
| 900 | 0.206 | 19.23 | −0.70 | −3.52 | 15.00 | 1.590 | 23.266 |
| 1000 | 0.206 | 19.27 | −0.64 | −3.42 | 15.21 | 1.742 | 23.571 |

Under 30 K the mesh is too coarse for the few modes that count.

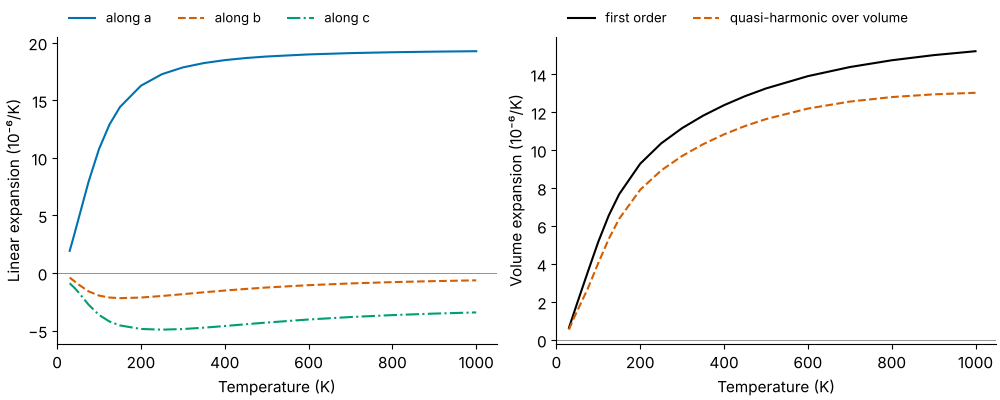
The coefficients of thermal expansion of S1, along the conventional cell's axes to first order (left) and of its volume (right). The quasi-harmonic curve ends where its least free energy leaves the volumes in the fit, or at 1,000 K.

### The quasi-harmonic approximation over volume

At each of these volumes the cell's shape and the atoms were relaxed in the static potential, and the phonons were calculated again. Energies are in meV per atom, the static one being measured from the static minimum.

| Change (%) | Volume (Å³/atom) | Static energy | Static pressure (GPa) | Lowest mode (THz) | Mean (THz) | Phonons' free energy at 0 K | 300 K | 600 K | 900 K | In the fit |
| --- | --- | --- | --- | --- | --- | --- | --- | --- | --- | --- |
| −3.5 | 14.425 | 2.22 | 1.433 | 0.02i | 14.318 | 88.82 | 61.57 | −19.32 | −134.44 | no |
| −2.0 | 14.649 | 0.69 | 0.762 | 0.03 | 14.263 | 88.48 | 61.05 | −20.16 | −135.62 | no |
| −1.0 | 14.798 | 0.17 | 0.366 | 0.06 | 14.230 | 88.27 | 60.74 | −20.64 | −136.30 | yes |
| 0.0 | 14.948 | 0.01 | 0.000 | 0.11 | 14.199 | 88.08 | 60.46 | −21.07 | −136.90 | yes |
| 1.0 | 15.097 | 0.16 | −0.343 | 0.08 | 14.169 | 87.90 | 60.23 | −21.40 | −137.34 | yes |
| 2.0 | 15.247 | 0.64 | −0.676 | 0.13 | 14.139 | 87.71 | 59.99 | −21.75 | −137.83 | yes |
| 3.5 | 15.471 | 1.93 | −1.178 | 0.15 | 14.094 | 87.43 | 59.67 | −22.18 | −138.40 | yes |
| 5.0 | 15.695 | 3.95 | −1.720 | 0.19 | 14.044 | 87.12 | 59.34 | −22.59 | −138.92 | yes |
| 7.0 | 15.994 | 7.94 | −2.585 | 0.19 | 13.965 | 86.63 | 58.83 | −23.21 | −139.71 | yes |
| 9.5 | 16.368 | 15.46 | −3.901 | 0.23 | 13.836 | 85.83 | 57.91 | −24.44 | −141.33 | yes |

Modes that are imaginary or under 0.1 THz are left out of the sums, and take their entropy with them. So the fit uses the longest run of volumes round the static one in which a real lowest mode keeps a third of its frequency, the share that is left out changes by under 0.05%, the cell relaxed, and the results lie on smooth curves.

The static energy is fitted by a third-order Birch–Murnaghan curve, which gives the calculated pressures within 0.15 GPa, and the phonons' free energy by a parabola, which misses it at 300 K by at most 0.090 meV per atom. Their sum F is least at the equilibrium volume. There B = V·∂²F/∂V², α = (∂s/∂V)/B with s the entropy, and Cp = Cv + T·V·B·α².

| T (K) | Volume (Å³/atom) | B (GPa) | α volume (10⁻⁶/K) | The same to first order | Cp (J/(K mol of atoms)) |
| --- | --- | --- | --- | --- | --- |
| 0 | 15.0296 | 27.1 | 0.0 | 0.0 | 0.000 |
| 50 | 15.0300 | 27.2 | 1.5 | 2.0 | 3.070 |
| 75 | 15.0308 | 27.2 | 2.7 | 3.6 | 5.748 |
| 100 | 15.0323 | 27.3 | 4.1 | 5.2 | 8.063 |
| 125 | 15.0339 | 27.3 | 5.3 | 6.6 | 9.954 |
| 150 | 15.0363 | 27.4 | 6.4 | 7.7 | 11.502 |
| 200 | 15.0417 | 27.7 | 7.9 | 9.3 | 13.890 |
| 250 | 15.0480 | 27.9 | 8.9 | 10.4 | 15.675 |
| 300 | 15.0551 | 28.1 | 9.7 | 11.2 | 17.080 |
| 350 | 15.0625 | 28.4 | 10.3 | 11.8 | 18.220 |
| 400 | 15.0704 | 28.6 | 10.8 | 12.4 | 19.159 |
| 450 | 15.0786 | 28.9 | 11.3 | 12.8 | 19.939 |
| 500 | 15.0873 | 29.1 | 11.6 | 13.2 | 20.590 |
| 600 | 15.1053 | 29.6 | 12.2 | 13.9 | 21.597 |
| 700 | 15.1241 | 30.1 | 12.6 | 14.4 | 22.319 |
| 800 | 15.1434 | 30.5 | 12.8 | 14.7 | 22.847 |
| 900 | 15.1630 | 31.0 | 12.9 | 15.0 | 23.241 |
| 1000 | 15.1826 | 31.4 | 13.0 | 15.2 | 23.543 |

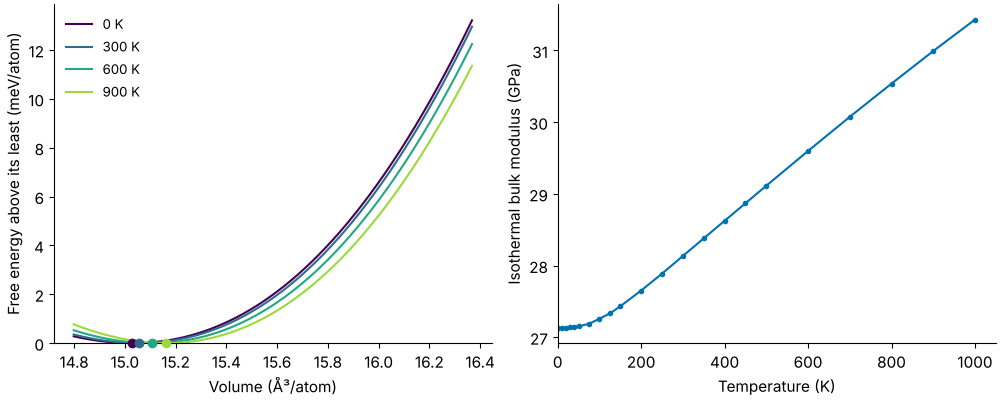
The fitted quasi-harmonic free energy of S1 against volume, each curve measured from its own lowest value, with a dot on each minimum that lies inside the range (left). The bulk modulus is the curvature at the minimum (right).

### Error bars

The first-order calculation was repeated with a supercell of 1128 atoms, a mesh of 8×6×6 and strains of ±1.0%. Its lowest mode is 0.23 THz. At 300 K the two runs give the following.

| Run | α along a (10⁻⁶/K) | along b | along c | α volume | γ = αBV/Cv | Static B (GPa) | Cp (J/(K mol of atoms)) | Entropy (J/(K mol of atoms)) |
| --- | --- | --- | --- | --- | --- | --- | --- | --- |
| Main | 17.86 | −1.84 | −4.86 | 11.16 | 0.21 | 35.40 | 17.09 | 18.96 |
| Repeated | 17.57 | −1.83 | −4.47 | 11.27 | 0.21 | 35.53 | 17.09 | 18.96 |

The fit over volume was repeated without an outer volume.

| Fit | B (GPa) | α volume (10⁻⁶/K) |
| --- | --- | --- |
| All volumes | 28.13 | 9.69 |
| Without the smallest | 22.51 | 9.39 |
| Without the largest | 33.06 | 10.07 |

The potential was tested against r²SCAN+rVV10 in a cell of 24 atoms of S1, at rest and with every atom moved at random by about 0.06 Å along each axis, one way and then the opposite way. The part of the forces that changes sign is harmonic, and the part that keeps its sign is anharmonic.

| Part | DFT's rms force (eV/Å) | The potential's over DFT's, by least squares | Rms miss |
| --- | --- | --- | --- |
| Harmonic | 1.6669 | 1.03 | 3% |
| Anharmonic | 0.3254 | 1.03 | 5% |

Scaling each set of constants to match DFT gives a further row. The expansion goes as the cubic constants over the square of the harmonic ones, γ as their plain ratio, B as the harmonic ones, and the entropy as −1.5R times their logarithm.

| Value | Source | Arithmetic | Change |
| --- | --- | --- | --- |
| Volume expansion, first order (10⁻⁶/K) | supercell, mesh and strain | 11.27 − 11.16 | 0.11 |
| Volume expansion, first order (10⁻⁶/K) | the two theories | 9.69 − 11.16 | −1.47 |
| Volume expansion, first order (10⁻⁶/K) | the potential against DFT | 11.16 × (1.03²/1.03 − 1) | 0.33 |
| Volume expansion, quasi-harmonic over volume (10⁻⁶/K) | the two theories | 11.16 − 9.69 | 1.47 |
| Volume expansion, quasi-harmonic over volume (10⁻⁶/K) | the fit's range | 10.07 − 9.69 | 0.38 |
| Volume expansion, quasi-harmonic over volume (10⁻⁶/K) | the potential against DFT | 9.69 × (1.03²/1.03 − 1) | 0.29 |
| Grüneisen parameter, αBV/Cv | supercell, mesh and strain | 0.21 − 0.21 | 0.00 |
| Grüneisen parameter, αBV/Cv | the two theories | −1.47 × 0.0187, which is BV/Cv in 10⁶ K | −0.03 |
| Grüneisen parameter, αBV/Cv | the potential against DFT | 0.21 × (1.03/1.03 − 1) | 0.00 |
| Cp (J/(K mol of atoms)) | supercell, mesh and strain | 17.09 − 17.09 | 0.00 |
| Cp (J/(K mol of atoms)) | the expansion's bar | 2 × 1.51/24.56 × 0.02, which is Cp − Cv; 24.56 is the sum of the principal expansions without their signs | 0.00 |
| Vibrational entropy (J/(K mol of atoms)) | supercell, mesh and strain | 18.96 − 18.96 | 0.00 |
| Vibrational entropy (J/(K mol of atoms)) | the potential against DFT | 1.5R × ln 1.03 | 0.37 |
| Static bulk modulus (GPa) | supercell, mesh and strain | 35.53 − 35.40 | 0.13 |
| Static bulk modulus (GPa) | the potential against DFT | 35.40 × (1/1.03 − 1) | −1.03 |
| Bulk modulus, quasi-harmonic over volume (GPa) | the fit's range | 22.51 − 28.13 | −5.62 |
| Bulk modulus, quasi-harmonic over volume (GPa) | the potential against DFT | 28.13 × (1/1.03 − 1) | −0.82 |

A value's bar is the root of the sum of the squares of its changes, and at least one in the last place that is printed.

## The polymorph's values

| At 300 K | Value | Error bar | The bar covers |
| --- | --- | --- | --- |
| Volume expansion, first order (10⁻⁶/K) | 11.2 | ±1.5 | supercell, mesh and strain; the two theories; the potential against DFT |
| Volume expansion, quasi-harmonic over volume (10⁻⁶/K) | 9.7 | ±1.5 | the two theories; the fit's range; the potential against DFT |
| Grüneisen parameter, αBV/Cv | 0.21 | ±0.03 | supercell, mesh and strain; the two theories; the potential against DFT |
| Cp (J/(K mol of atoms)) | 17.09 | ±0.01 | supercell, mesh and strain; the expansion's bar |
| Vibrational entropy (J/(K mol of atoms)) | 18.96 | ±0.37 | supercell, mesh and strain; the potential against DFT |
| Static bulk modulus (GPa) | 35.4 | ±1.0 | supercell, mesh and strain; the potential against DFT |
| Bulk modulus, quasi-harmonic over volume (GPa) | 28.1 | ±5.7 | the fit's range; the potential against DFT |
| Cp (J/(g K)) | 0.553 | ±0.001 | supercell, mesh and strain; the expansion's bar |
| Debye temperature of the hot limit, from the mean square frequency (K) | 1148 | not calculated | nothing |

The linear expansion of S1 at 300 K, to first order and in 10⁻⁶/K, is:

| Run | Along a | Along b | Along c | Least principal value | Middle | Greatest |
| --- | --- | --- | --- | --- | --- | --- |
| Main | 17.9 | −1.8 | −4.9 | −4.9 | −1.8 | 17.9 |
| Repeated with other settings | 17.6 | −1.8 | −4.5 | −4.5 | −1.8 | 17.6 |

No bar covers anharmonicity beyond the quasi-harmonic level or the functional's error. The test against DFT enters only as overall ratios of the forces in a fixed cell, and strains nothing, so the potential's error can be far over these bars, most of all in the bulk modulus. With the force constants interpolated between the supercell's own wave vectors, S1 has imaginary modes down to 0.15i THz, which are left out of any sum that meets them. At q = (−2/29, 1/29, 2/29) in the conventional cell's reciprocal axes, interpolation gives 0.15i THz, and a supercell that holds that wave vector gives 0.27 THz. So that mode is an artefact of the interpolation. No separate long-range electric term is added to the phonons, so the splitting of longitudinal from transverse optical modes is missing at Γ and rough near it. Values above room temperature assume that the phase survives.


The route over volume fits a parabola to the phonons' free energy and entropy. On the same volumes, other polynomials give:
| T (K) | Fit | Volume expansion (10⁻⁶/K) | Bulk modulus (GPa) |
| --- | --- | --- | --- |
| 900 | Parabola, as above | 12.9 | 31.0 |
| 900 | Cubic | 10.4 | 39.4 |
| 900 | Quartic | 11.1 | 38.7 |
So these quasi-harmonic values hang on the fit's order, which no bar covers. The higher orders also follow the noise more, so they
  don't replace the parabola's.

The quasi-harmonic bulk modulus rises on warming here, which is suspect. The scan over volume keeps the shape of least static
  energy at each volume, and not that of least free energy. In another structure, where that was tested by freeing all six
  strains, it had left the expansion above 300 K too low. So the quasi-harmonic values are rough, most of all when hot.